# Inelastic neutron scattering: MgGa2Ge20, polymorph F1

MgGa2Ge20 is treated as an alloy, with no charges.

The phonons here are calculated in the learned interatomic potential that was used for the structure search.

A neutron that creates a phonon loses that phonon's energy, so the scattering at each momentum transfer Q maps the spectrum. For one mode of angular frequency ω and eigenvector e, the strength is |Σ b·exp(−Q·U·Q/2)·(Q·e)/√m|²·(n + 1)·ħ/(2ω). Σ runs over the primitive cell's N atoms, b is the natural element's coherent scattering length in pymatgen's table, U the atom's mean square displacement, m its mass and n the mode's occupation. The dynamical matrix is taken at Q with the atoms' positions in its phases, so e already holds the phase factor through which the atoms interfere. S(Q, E) is the sum of the strengths in an energy bin, averaged over the directions of Q, and divided by N and by the bin's width. Modes under 0.1 THz are left out.

Polymorph F1's values are those of ordering F1-1 (R3m, 23 atoms) alone. It stands for 98% of the weight at 300 K, which is its own and that of any other orderings that weren't calculated and are assigned to it. It is periodic, so disorder among the sites isn't included.

## Polymorph F1

The phonons are the learned potential's, from a supercell of 2139 atoms. In each of 40 shells of Q, 0.25 1/Å thick, 100 vectors were drawn at random. The table gives S(Q, E) in thousandths of fm² per meV and atom, averaged over ranges of Q in 1/Å. Empty rows are skipped. Below the optical modes the scattering comes from few of the vectors, and is the least sure. Warming fills the low modes, but its thermal factor also weakens every one-phonon line, so the warm spectrum can lie under the cold one at high energies.

| Energy (meV) | 20 K, Q 0 to 2 | 20 K, Q 2 to 4 | 20 K, Q 4 to 6 | 20 K, Q 6 to 8 | 20 K, Q 8 to 10 | 300 K, Q 2 to 10 |
| --- | --- | --- | --- | --- | --- | --- |
| 0.0 to 1.0 | 5.0 | 0.2 | 1.6 | 67.3 | 4.6 | 176.6 |
| 1.0 to 1.9 | 2.0 | 0.2 | 1.0 | 50.7 | 208.2 | 411.4 |
| 1.9 to 2.9 | 2.1 | 5.9 | 6.7 | 19.0 | 33.6 | 95.0 |
| 2.9 to 3.9 | 2.1 | 8.8 | 12.8 | 23.4 | 76.8 | 149.0 |
| 3.9 to 4.8 | 1.1 | 18.0 | 29.9 | 60.2 | 111.1 | 227.1 |
| 4.8 to 5.8 | 2.2 | 27.6 | 58.4 | 81.6 | 246.4 | 365.3 |
| 5.8 to 6.8 | 2.9 | 37.6 | 72.9 | 123.8 | 245.3 | 378.1 |
| 6.8 to 7.7 | 3.7 | 50.5 | 107.6 | 201.7 | 353.3 | 502.3 |
| 7.7 to 8.7 | 4.8 | 82.0 | 167.1 | 333.7 | 659.0 | 792.4 |
| 8.7 to 9.6 | 4.9 | 110.0 | 261.2 | 444.8 | 706.3 | 905.4 |
| 9.6 to 10.6 | 3.8 | 126.6 | 321.7 | 564.2 | 876.2 | 1045.3 |
| 10.6 to 11.6 | 2.8 | 93.8 | 202.6 | 334.8 | 561.4 | 615.6 |
| 11.6 to 12.5 | 2.3 | 68.3 | 149.7 | 247.3 | 383.8 | 412.4 |
| 12.5 to 13.5 | 1.7 | 56.2 | 133.5 | 225.1 | 336.3 | 344.2 |
| 13.5 to 14.5 | 1.6 | 47.4 | 112.3 | 203.9 | 317.7 | 294.6 |
| 14.5 to 15.4 | 0.8 | 15.1 | 37.5 | 74.3 | 106.8 | 96.3 |
| 15.4 to 16.4 | 0.7 | 4.9 | 15.6 | 22.5 | 40.6 | 31.9 |
| 16.4 to 17.4 | 1.1 | 7.3 | 20.6 | 35.9 | 53.7 | 42.8 |
| 17.4 to 18.3 | 1.6 | 14.8 | 43.2 | 76.4 | 112.9 | 82.4 |
| 18.3 to 19.3 | 1.3 | 11.4 | 29.3 | 58.4 | 73.4 | 57.7 |
| 19.3 to 20.3 | 1.4 | 11.0 | 27.0 | 57.1 | 82.0 | 58.0 |
| 20.3 to 21.2 | 1.2 | 10.8 | 28.3 | 57.7 | 75.3 | 55.8 |
| 21.2 to 22.2 | 1.8 | 17.1 | 44.2 | 78.5 | 118.6 | 79.6 |
| 22.2 to 23.2 | 2.1 | 20.5 | 53.4 | 96.5 | 143.6 | 95.7 |
| 23.2 to 24.1 | 2.5 | 25.0 | 63.4 | 114.4 | 173.7 | 109.0 |
| 24.1 to 25.1 | 1.9 | 16.5 | 41.9 | 76.8 | 111.4 | 69.7 |
| 25.1 to 26.1 | 1.6 | 9.8 | 23.4 | 39.6 | 66.8 | 38.7 |
| 26.1 to 27.0 | 1.9 | 12.5 | 37.4 | 63.2 | 95.2 | 56.7 |
| 27.0 to 28.0 | 2.3 | 14.1 | 43.9 | 81.6 | 118.3 | 69.6 |
| 28.0 to 28.9 | 3.0 | 15.6 | 45.9 | 83.0 | 131.8 | 73.5 |
| 28.9 to 29.9 | 3.6 | 14.1 | 48.8 | 79.6 | 129.0 | 70.4 |
| 29.9 to 30.9 | 2.5 | 9.5 | 36.1 | 58.0 | 89.0 | 49.4 |
| 30.9 to 31.8 | 1.9 | 8.9 | 29.8 | 47.2 | 75.2 | 40.9 |
| 31.8 to 32.8 | 3.6 | 13.5 | 43.7 | 85.5 | 127.3 | 66.3 |
| 32.8 to 33.8 | 11.7 | 42.7 | 133.7 | 260.2 | 425.1 | 211.7 |
| 33.8 to 34.7 | 15.5 | 54.5 | 163.6 | 337.6 | 479.9 | 253.4 |
| 34.7 to 35.7 | 11.4 | 41.9 | 109.4 | 242.2 | 349.9 | 177.7 |
| 35.7 to 36.7 | 2.1 | 11.4 | 23.5 | 50.1 | 80.3 | 38.5 |
| 36.7 to 37.6 | 0.2 | 0.5 | 1.2 | 2.6 | 6.0 | 2.4 |

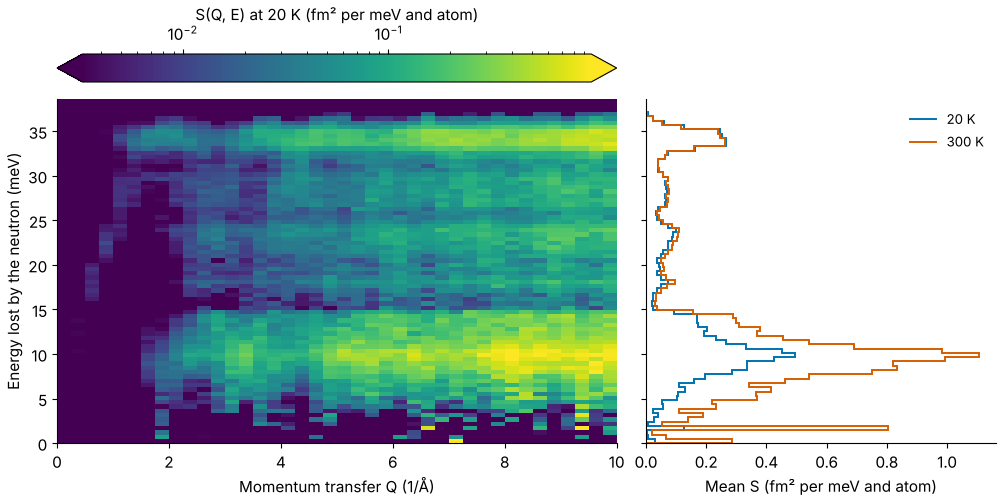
The coherent one-phonon scattering by a powder of F1 at 20 K (left, on a logarithmic scale), and its mean over Q from 2 to 10 1/Å at two temperatures (right). The speckle comes from sampling 100 vectors in each shell of Q.

These are the peaks of the mean spectrum at 20 K. A peak is a bin, 0.48 meV wide, that stands over three combined standard errors above the dip between it and any higher one. The search starts after the first bin that lies wholly above 0.1 THz, and at most the ten highest are listed.

| Energy (meV) | THz | S (fm² per meV and atom) | Standard error of S over ten batches of directions |
| --- | --- | --- | --- |
| 9.9 | 2.39 | 0.4943 | ±0.0207 |
| 18.1 | 4.37 | 0.0726 | ±0.0029 |
| 23.9 | 5.77 | 0.0981 | ±0.0041 |
| 29.7 | 7.17 | 0.0717 | ±0.0028 |
| 33.5 | 8.11 | 0.2671 | ±0.0081 |

## Limits

The bars cover the sampling alone. Incoherent scattering, absorption, scattering by several phonons and the modes' widths are left out, as is which Q and E an instrument can reach.
